# Powder patterns and thermal motion: MgGa2Ge20, polymorph F1

DFT here is VASP in r²SCAN+rVV10.

MgGa2Ge20 is treated as an alloy, with no charges.

The phonons here are calculated in the learned interatomic potential that was used for the structure search.

A powder pattern is how a laboratory would recognise the phase. The lines' places follow from the cell by Bragg's law, λ = 2d sin θ, and their strengths from the structure factor F = Σ f·exp(−2π² g·U·g)·exp(2πi g·r), summed over the atoms. Here g is the reciprocal vector of length 1/d, r an atom's place, U its tensor of mean square displacements, and f its scattering strength. For X-rays f starts at the atomic number and falls with sin θ/λ, and for neutrons it's a fixed length, which doesn't grow with the atomic number. Both come from standard tables for neutral, natural atoms. The wavelength is set to λ = 1.5406 Å (copper Kα₁) throughout.

Polymorph F1's values are those of ordering F1-1 (R3m, 23 atoms) alone. It stands for 98% of the weight at 300 K, which is its own and that of any other orderings that weren't calculated and are assigned to it. It is periodic, so disorder among the sites isn't included.

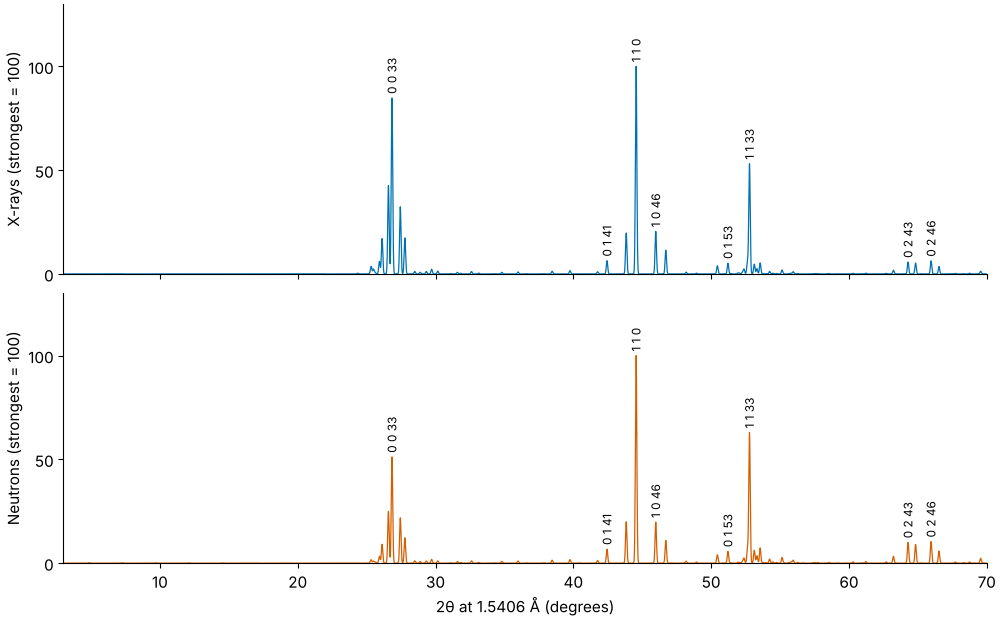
The calculated powder pattern of F1, for X-rays (top) and neutrons (bottom). Lines are given a full width of 0.12°, and some strong peaks are labelled, in the conventional cell of F1, by the reflection that adds the most at their top.

## Polymorph F1

DFT's static cell, in R3m, has a = 4.054, b = 4.054 and c = 109.209 Å, with α = 90.0°, β = 90.0° and γ = 120.0°. The thermal strain comes from the learned potential's phonons in twelve strained cells. To first order it is the elastic compliance times Σ E·γ/V, where E is a mode's energy with its zero-point part, γ its Grüneisen tensor and V the volume. At 300 K that gives 0.25%, 0.25% and 0.31% along a, b and c. The cell then has a = 4.064, b = 4.064 and c = 109.543 Å, with α = 90.0°, β = 90.0° and γ = 120.0°, which is 0.8% larger in volume. The fractional coordinates are left as DFT's.

### Thermal motion

An atom of mass m has U = Σ E·e·e*/(m·ω²), averaged over the mesh's wave vectors and summed over the branches, where E is a mode's energy with its zero-point part and e the atom's part of its eigenvector. These come from the learned potential's harmonic phonons, on a mesh of 20×20×2. A finite mesh misses a little of the longest waves' motion. At 300 K the distinct sites have the following, in Å², with B = 8π²U for the mean.

| Element and Wyckoff letter | x | y | z | Least U | Middle | Greatest | Mean U | B |
| --- | --- | --- | --- | --- | --- | --- | --- | --- |
| Mg a | 0.6667 | 0.3333 | 0.2397 | 0.0123 | 0.0123 | 0.0167 | 0.0138 | 1.09 |
| Ga a | 0.3333 | 0.6667 | 0.2191 | 0.0079 | 0.0103 | 0.0103 | 0.0095 | 0.75 |
| Ga a | 0.3333 | 0.6667 | 0.2603 | 0.0079 | 0.0103 | 0.0103 | 0.0095 | 0.75 |
| Ge a | 0.6667 | 0.3333 | 0.0168 | 0.0069 | 0.0071 | 0.0071 | 0.0070 | 0.55 |
| Ge a | 0.6667 | 0.3333 | 0.0769 | 0.0068 | 0.0072 | 0.0072 | 0.0070 | 0.56 |
| Ge a | 0.3333 | 0.6667 | 0.1294 | 0.0070 | 0.0071 | 0.0071 | 0.0070 | 0.56 |
| Ge a | 0.6667 | 0.3333 | 0.1667 | 0.0071 | 0.0071 | 0.0072 | 0.0072 | 0.57 |
| Ge a | 0.0000 | 0.0000 | 0.2270 | 0.0086 | 0.0086 | 0.0117 | 0.0096 | 0.76 |
| Ge a | 0.3333 | 0.6667 | 0.2828 | 0.0076 | 0.0076 | 0.0076 | 0.0076 | 0.60 |
| Ge a | 0.0000 | 0.0000 | 0.2525 | 0.0086 | 0.0086 | 0.0117 | 0.0096 | 0.76 |
| Ge a | 0.3333 | 0.6667 | 0.1967 | 0.0076 | 0.0076 | 0.0076 | 0.0076 | 0.60 |
| Ge a | 0.0000 | 0.0000 | 0.1593 | 0.0071 | 0.0071 | 0.0071 | 0.0071 | 0.56 |
| Ge a | 0.6667 | 0.3333 | 0.1893 | 0.0074 | 0.0074 | 0.0074 | 0.0074 | 0.58 |
| Ge a | 0.6667 | 0.3333 | 0.3128 | 0.0071 | 0.0071 | 0.0072 | 0.0072 | 0.57 |
| Ge a | 0.6667 | 0.3333 | 0.2902 | 0.0073 | 0.0074 | 0.0074 | 0.0074 | 0.58 |
| Ge a | 0.3333 | 0.6667 | 0.0094 | 0.0070 | 0.0071 | 0.0071 | 0.0071 | 0.56 |
| Ge a | 0.6667 | 0.3333 | 0.0994 | 0.0069 | 0.0071 | 0.0071 | 0.0070 | 0.55 |
| Ge a | 0.0000 | 0.0000 | 0.3202 | 0.0071 | 0.0071 | 0.0071 | 0.0071 | 0.56 |
| Ge a | 0.0000 | 0.0000 | 0.0695 | 0.0070 | 0.0071 | 0.0071 | 0.0071 | 0.56 |
| Ge a | 0.0000 | 0.0000 | 0.0467 | 0.0070 | 0.0071 | 0.0071 | 0.0071 | 0.56 |
| Ge a | 0.6667 | 0.3333 | 0.0393 | 0.0068 | 0.0072 | 0.0072 | 0.0070 | 0.56 |
| Ge a | 0.0000 | 0.0000 | 0.1367 | 0.0070 | 0.0071 | 0.0071 | 0.0071 | 0.56 |
| Ge a | 0.3333 | 0.6667 | 0.1068 | 0.0069 | 0.0071 | 0.0071 | 0.0070 | 0.55 |

| T (K) | Mean U of Mg | Mean U of Ga | Mean U of Ge |
| --- | --- | --- | --- |
| 0 | 0.0039 | 0.0020 | 0.0017 |
| 100 | 0.0059 | 0.0036 | 0.0029 |
| 200 | 0.0096 | 0.0065 | 0.0051 |
| 300 | 0.0138 | 0.0095 | 0.0074 |
| 400 | 0.0181 | 0.0126 | 0.0098 |
| 600 | 0.0268 | 0.0187 | 0.0146 |
| 900 | 0.0399 | 0.0280 | 0.0217 |

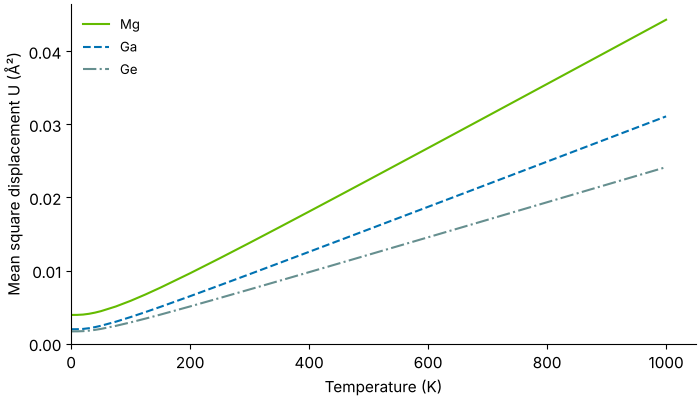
The harmonic mean square displacement along one direction in F1, averaged over directions and over each element's atoms. What remains at 0 K is zero-point motion.

### The strongest X-ray line, worked through

For 1 1 0, d = 2.0319 Å, so 2θ = 44.56° and sin θ/λ = 0.2461 per Å. Each element's sum is over its atoms in the calculated cell of 23, and holds their phases and thermal factors.

| Element | f (electrons) | Sum, real part | Imaginary part |
| --- | --- | --- | --- |
| Mg | 8.14 | 0.943 | 0.000 |
| Ga | 23.32 | 1.904 | 0.000 |
| Ge | 23.93 | 19.311 | 0.000 |

Adding f times each sum gives |F| = 514.1 electrons. The line's strength is |F|² times the number of equivalent reflections, 6, times the Lorentz and polarisation factor (1 + cos²2θ)/(sin²θ·cos θ) = 11.3. Neutrons have the same form without the factor 1 + cos²2θ.

### Lines

From 2θ = 3.1° to 70°, 47 distinct reflections reach 1% of the strongest for X-rays or for neutrons. Reflections that overlap are listed apart.

| h k l | d (Å) | 2θ (°) | Equivalents | X-ray F (electrons) | X-ray strength (strongest = 100) | Neutron F (fm) | Neutron strength (strongest = 100) |
| --- | --- | --- | --- | --- | --- | --- | --- |
| 1 0 1 | 3.5175 | 25.30 | 6 | 34.2 | 1.5 | 10.3 | 1.0 |
| 0 1 2 | 3.5121 | 25.34 | 6 | 49.6 | 3.2 | 11.4 | 1.2 |
| 1 0 4 | 3.4906 | 25.50 | 6 | 47.1 | 2.8 | 11.3 | 1.1 |
| 1 0 7 | 3.4336 | 25.93 | 6 | 77.1 | 7.3 | 21.6 | 4.0 |
| 0 1 8 | 3.4085 | 26.12 | 6 | 130.6 | 20.7 | 35.8 | 11.0 |
| 1 0 10 | 3.3506 | 26.58 | 6 | 210.2 | 51.6 | 60.4 | 30.1 |
| 0 0 33 | 3.3195 | 26.84 | 2 | 407.0 | 63.2 | 118.2 | 37.8 |
| 0 1 11 | 3.3182 | 26.85 | 6 | 186.6 | 39.8 | 54.8 | 24.3 |
| 1 0 13 | 3.2475 | 27.44 | 6 | 189.4 | 39.2 | 58.3 | 26.4 |
| 0 1 14 | 3.2096 | 27.77 | 6 | 140.5 | 21.0 | 44.1 | 14.8 |
| 1 0 16 | 3.1300 | 28.49 | 6 | 38.0 | 1.5 | 13.5 | 1.3 |
| 0 0 36 | 3.0429 | 29.33 | 2 | 68.6 | 1.5 | 23.4 | 1.3 |
| 1 0 19 | 3.0039 | 29.72 | 6 | 55.0 | 2.8 | 18.2 | 2.2 |
| 0 1 20 | 2.9608 | 30.16 | 6 | 43.4 | 1.7 | 14.3 | 1.3 |
| 1 0 25 | 2.7439 | 32.61 | 6 | 43.6 | 1.4 | 15.3 | 1.3 |
| 0 1 29 | 2.5749 | 34.81 | 6 | 38.0 | 0.9 | 14.2 | 1.0 |
| 1 0 31 | 2.4936 | 35.99 | 6 | 44.2 | 1.2 | 16.3 | 1.2 |
| 0 1 35 | 2.3387 | 38.46 | 6 | 55.0 | 1.6 | 20.3 | 1.7 |
| 1 0 37 | 2.2656 | 39.75 | 6 | 62.5 | 1.9 | 22.9 | 2.1 |
| 1 0 40 | 2.1613 | 41.76 | 6 | 53.7 | 1.3 | 20.4 | 1.5 |
| 0 1 41 | 2.1280 | 42.44 | 6 | 135.4 | 7.7 | 48.4 | 8.1 |
| 1 0 43 | 2.0636 | 43.84 | 6 | 246.3 | 23.8 | 85.6 | 24.0 |
| 0 1 44 | 2.0325 | 44.54 | 6 | 238.6 | 21.5 | 81.6 | 21.3 |
| 1 1 0 | 2.0319 | 44.56 | 6 | 514.1 | 100.0 | 177.0 | 100.0 |
| 1 0 46 | 1.9723 | 45.98 | 6 | 265.2 | 24.8 | 88.8 | 23.8 |
| 0 1 47 | 1.9432 | 46.71 | 6 | 201.9 | 13.9 | 66.9 | 13.2 |
| 1 0 49 | 1.8870 | 48.18 | 6 | 57.5 | 1.0 | 20.2 | 1.1 |
| 1 0 52 | 1.8075 | 50.45 | 6 | 129.5 | 4.8 | 43.5 | 4.9 |
| 0 1 53 | 1.7822 | 51.22 | 6 | 151.0 | 6.3 | 52.2 | 6.9 |
| 0 2 7 | 1.7486 | 52.27 | 6 | 60.8 | 1.0 | 20.8 | 1.1 |
| 2 0 8 | 1.7453 | 52.38 | 6 | 103.2 | 2.8 | 34.6 | 2.9 |
| 0 2 10 | 1.7374 | 52.64 | 6 | 166.6 | 7.2 | 58.4 | 8.2 |
| 1 0 55 | 1.7334 | 52.77 | 6 | 140.6 | 5.1 | 53.0 | 6.7 |
| 1 1 33 | 1.7330 | 52.78 | 12 | 322.3 | 53.5 | 114.2 | 62.5 |
| 2 0 11 | 1.7328 | 52.79 | 6 | 147.9 | 5.6 | 52.9 | 6.7 |
| 0 2 13 | 1.7225 | 53.13 | 6 | 150.1 | 5.7 | 56.2 | 7.5 |
| 2 0 14 | 1.7168 | 53.32 | 6 | 111.3 | 3.1 | 42.4 | 4.2 |
| 0 1 56 | 1.7098 | 53.56 | 6 | 161.0 | 6.5 | 61.5 | 8.9 |
| 1 1 36 | 1.6898 | 54.24 | 12 | 55.0 | 1.5 | 22.7 | 2.4 |
| 1 0 58 | 1.6642 | 55.15 | 6 | 98.8 | 2.3 | 38.5 | 3.3 |
| 0 1 59 | 1.6421 | 55.95 | 6 | 76.1 | 1.3 | 28.7 | 1.8 |
| 2 0 41 | 1.4696 | 63.22 | 6 | 112.2 | 2.2 | 46.7 | 4.0 |
| 0 2 43 | 1.4478 | 64.29 | 6 | 204.4 | 6.9 | 82.5 | 12.1 |
| 2 0 44 | 1.4370 | 64.83 | 6 | 197.9 | 6.4 | 78.6 | 10.8 |
| 0 2 46 | 1.4152 | 65.95 | 6 | 220.8 | 7.6 | 85.7 | 12.5 |
| 2 0 47 | 1.4044 | 66.53 | 6 | 168.3 | 4.4 | 64.6 | 7.0 |
| 0 2 52 | 1.3505 | 69.55 | 6 | 108.3 | 1.6 | 41.9 | 2.8 |

## Limits

Texture, absorption, anomalous scattering and diffuse scattering are left out. Each ordering is periodic, so lines that come only from its order would be weaker, broader or absent in a disordered sample.

Further known sources of error: an incomplete relaxation.
